# The melt: density, structure, diffusion, conductivity and viscosity: K4TaNbVSbO12, polymorph S14

The nominal charges in K4TaNbVSbO12 are K +1, Ta +5, Nb +5, V +5, Sb +5 and O -2.

Classical molecular dynamics of the melt in a learned interatomic potential, with diffusion from mean squared displacements and viscosity from the Green–Kubo relation. A melt has no memory of a polymorph, so this holds for the composition. The box holds 360 atoms for 82 ps, so the melt cannot part into two liquids or lose a gas as a real one might, and diffusion in so small a box is somewhat too slow. The nuclei are classical, and the potential has no explicit electrons.

A box of 360 atoms was melted at 2480 K and drawn out into a cube. Copies were run at 1.05, 1.2 and 1.35 times 1620 K, from which a slab of polymorph S14 showed signs of melting beside its melt in the runs on the crystal. The melting point may lie well below that. Each settled for 12 ps and was measured for 20 ps at zero pressure, and then ran for 50 ps at its mean volume with a weak thermostat. The time step was 2 fs.

A run is left out if it swelled to over 2.5 times the volume of the crystal at rest, as when something boils off, or if its volume drifted steadily by over 6% from the first three tenths of the measured stretch to the last three. So is any run hotter than one that swelled.

| T (K) | Volume over the crystal's | Drift (%) | Kept |
| --- | --- | --- | --- |
| 1700 | 1.82 ± 0.03 | -0.7 | yes |
| 1940 | 1.88 ± 0.05 | -4.0 | yes |
| 2190 | 1.95 ± 0.04 | -4.0 | yes |

At 1940 and 2190 K the volume still changed by over 3%, so the values there are rough.

## Density and heat capacity

The enthalpy is measured from the crystal at rest, whose volume is 12.27 Å³ per atom. Errors are from five blocks, and are doubled, since a melt's blocks are correlated. The density is 1.66054 × 39.747/V, where 39.747 is the mean atomic mass.

| T set (K) | T found (K) | Enthalpy (meV/atom) | V (Å³/atom) | Density (g/cm³) |
| --- | --- | --- | --- | --- |
| 1700 | 1692 | 648.5 ± 5.0 | 22.37 ± 0.34 | 2.951 ± 0.045 |
| 1940 | 1950 | 734.7 ± 12.8 | 23.02 ± 0.55 | 2.867 ± 0.069 |
| 2190 | 2192 | 814.1 ± 9.3 | 23.97 ± 0.48 | 2.754 ± 0.055 |

A melt that is still settling, or boiling, shows a drift. These are successive tenths of each measured stretch, as the enthalpy and V.

| Tenth | 1700 K | 1940 K | 2190 K |
| --- | --- | --- | --- |
| 1 | 651.2, 22.05 | 751.3, 23.84 | 819.4, 24.93 |
| 2 | 655.5, 22.42 | 763.4, 23.74 | 815.6, 24.59 |
| 3 | 657.8, 22.13 | 734.7, 23.06 | 805.9, 24.34 |
| 4 | 623.0, 22.73 | 732.1, 22.62 | 795.3, 23.70 |
| 5 | 648.6, 22.79 | 729.4, 22.59 | 806.9, 23.86 |
| 6 | 655.3, 22.71 | 732.1, 23.11 | 814.3, 24.36 |
| 7 | 649.3, 22.70 | 742.9, 23.49 | 819.5, 22.99 |
| 8 | 654.5, 22.57 | 725.2, 23.41 | 806.1, 24.12 |
| 9 | 650.8, 21.69 | 729.0, 22.35 | 830.4, 23.62 |
| 10 | 638.7, 21.87 | 706.4, 22.02 | 828.0, 23.14 |

A straight line's slope is Σ (T − T̄) y / Σ (T − T̄)², with the temperatures found, and its error is from the points' errors or their scatter, whichever is larger. With y = ln V the expansion is 17.23/125043 = 138 ± 50 × 10⁻⁶/K, and with y the enthalpy the heat capacity is 41439/125043 = 0.3314 meV/K per atom, or 3.85 ± 0.24 k.

## Structure

g(r) is the density of one element's atoms at a distance r from another's, over their mean density. It was gathered in steps of 0.05 Å, and is printed in steps of 0.1 Å from the first that isn't empty.

At 1700 K:

| r (Å) | O–O | O–K | O–V | O–Nb | O–Sb | O–Ta | K–K | K–V | K–Nb | K–Sb | K–Ta | V–V | V–Nb | V–Sb | V–Ta | Nb–Nb | Nb–Sb | Nb–Ta | Sb–Sb | Sb–Ta | Ta–Ta |
| --- | --- | --- | --- | --- | --- | --- | --- | --- | --- | --- | --- | --- | --- | --- | --- | --- | --- | --- | --- | --- | --- |
| 1.15 | 0.08 | 0 | 0 | 0 | 0 | 0 | 0 | 0 | 0 | 0 | 0 | 0 | 0 | 0 | 0 | 0 | 0 | 0 | 0 | 0 | 0 |
| 1.25 | 0.06 | 0 | 0 | 0 | 0 | 0 | 0 | 0 | 0 | 0 | 0 | 0 | 0 | 0 | 0 | 0 | 0 | 0 | 0 | 0 | 0 |
| 1.35 | 0.06 | 0 | 0 | 0 | 0 | 0 | 0 | 0 | 0 | 0 | 0 | 0 | 0 | 0 | 0 | 0 | 0 | 0 | 0 | 0 | 0 |
| 1.45 | 0.03 | 0 | 0.05 | 0 | 0 | 0 | 0 | 0 | 0 | 0 | 0 | 0 | 0 | 0 | 0 | 0 | 0 | 0 | 0 | 0 | 0 |
| 1.55 | 0.02 | 0 | 3.86 | 0.01 | 0 | 0.01 | 0 | 0 | 0 | 0 | 0 | 0 | 0 | 0 | 0 | 0 | 0 | 0 | 0 | 0 | 0 |
| 1.65 | 0.01 | 0 | 13.41 | 1.64 | 0.08 | 0.76 | 0 | 0 | 0 | 0 | 0 | 0 | 0 | 0 | 0 | 0 | 0 | 0 | 0 | 0 | 0 |
| 1.75 | 0 | 0 | 11.07 | 8.15 | 2.62 | 6.33 | 0 | 0 | 0 | 0 | 0 | 0 | 0 | 0 | 0 | 0 | 0 | 0 | 0 | 0 | 0 |
| 1.85 | 0 | 0 | 6.43 | 9.09 | 10.63 | 9.96 | 0 | 0 | 0 | 0 | 0 | 0 | 0 | 0 | 0 | 0 | 0 | 0 | 0 | 0 | 0 |
| 1.95 | 0 | 0 | 2.96 | 7.25 | 11.12 | 8.81 | 0 | 0 | 0 | 0 | 0 | 0 | 0 | 0 | 0 | 0 | 0 | 0 | 0 | 0 | 0 |
| 2.05 | 0 | 0.02 | 1.11 | 5.09 | 6.21 | 5.97 | 0 | 0 | 0 | 0 | 0 | 0 | 0 | 0 | 0 | 0 | 0 | 0 | 0 | 0 | 0 |
| 2.15 | 0.01 | 0.11 | 0.40 | 2.97 | 2.51 | 3.33 | 0 | 0 | 0 | 0 | 0 | 0 | 0 | 0 | 0 | 0 | 0 | 0 | 0 | 0 | 0 |
| 2.25 | 0.07 | 0.40 | 0.10 | 1.50 | 0.99 | 1.64 | 0 | 0 | 0 | 0 | 0 | 0 | 0 | 0 | 0 | 0 | 0 | 0 | 0 | 0 | 0 |
| 2.35 | 0.29 | 0.94 | 0.05 | 0.88 | 0.45 | 0.86 | 0 | 0 | 0 | 0 | 0 | 0 | 0 | 0 | 0 | 0 | 0 | 0 | 0 | 0 | 0 |
| 2.45 | 0.69 | 1.49 | 0.06 | 0.48 | 0.32 | 0.51 | 0 | 0 | 0 | 0 | 0 | 0 | 0 | 0 | 0 | 0 | 0 | 0 | 0 | 0 | 0 |
| 2.55 | 1.34 | 1.88 | 0.04 | 0.35 | 0.19 | 0.31 | 0 | 0 | 0 | 0 | 0 | 0 | 0 | 0.02 | 0 | 0 | 0 | 0 | 0 | 0 | 0 |
| 2.65 | 1.98 | 1.97 | 0.06 | 0.21 | 0.18 | 0.23 | 0.03 | 0.01 | 0 | 0 | 0 | 0.22 | 0.05 | 0.02 | 0 | 0 | 0 | 0 | 0 | 0 | 0 |
| 2.75 | 2.54 | 1.96 | 0.06 | 0.17 | 0.15 | 0.18 | 0.06 | 0.02 | 0 | 0 | 0.01 | 0.33 | 0.13 | 0.04 | 0.17 | 0 | 0.08 | 0.02 | 0.13 | 0.08 | 0 |
| 2.85 | 2.66 | 1.80 | 0.08 | 0.20 | 0.21 | 0.17 | 0.13 | 0.16 | 0.03 | 0.02 | 0.02 | 0.43 | 0.39 | 0.19 | 0.25 | 0.08 | 0.19 | 0.25 | 0.19 | 0.31 | 0.27 |
| 2.95 | 2.58 | 1.67 | 0.11 | 0.19 | 0.22 | 0.16 | 0.18 | 0.36 | 0.10 | 0.08 | 0.05 | 0.65 | 0.62 | 0.49 | 0.36 | 0.14 | 0.62 | 0.99 | 0.80 | 1.47 | 0.91 |
| 3.05 | 2.13 | 1.43 | 0.13 | 0.18 | 0.21 | 0.16 | 0.27 | 0.66 | 0.22 | 0.14 | 0.16 | 1.15 | 0.82 | 0.66 | 0.34 | 0.58 | 1.68 | 1.93 | 1.63 | 2.87 | 1.39 |
| 3.15 | 1.69 | 1.28 | 0.18 | 0.24 | 0.31 | 0.18 | 0.34 | 1.29 | 0.43 | 0.38 | 0.39 | 2.23 | 1.12 | 1.02 | 0.59 | 1.21 | 2.14 | 2.69 | 2.23 | 4.60 | 1.46 |
| 3.25 | 1.27 | 1.13 | 0.25 | 0.28 | 0.38 | 0.22 | 0.50 | 1.65 | 0.72 | 0.78 | 0.68 | 2.70 | 1.60 | 1.31 | 1.02 | 1.22 | 2.59 | 3.07 | 1.86 | 4.34 | 1.71 |
| 3.35 | 0.97 | 1.06 | 0.35 | 0.34 | 0.40 | 0.32 | 0.61 | 2.01 | 1.08 | 1.17 | 1.01 | 3.25 | 1.63 | 1.95 | 1.01 | 1.41 | 2.67 | 3.31 | 1.47 | 4.24 | 2.15 |
| 3.45 | 0.81 | 0.94 | 0.42 | 0.40 | 0.51 | 0.40 | 0.73 | 2.25 | 1.49 | 1.40 | 1.47 | 2.37 | 1.82 | 1.93 | 1.14 | 1.46 | 3.29 | 2.68 | 1.62 | 4.21 | 1.41 |
| 3.55 | 0.71 | 0.89 | 0.49 | 0.49 | 0.59 | 0.44 | 0.88 | 2.56 | 1.96 | 1.68 | 1.72 | 2.69 | 2.24 | 1.98 | 1.47 | 1.55 | 3.27 | 2.85 | 1.53 | 4.38 | 2.04 |
| 3.65 | 0.68 | 0.90 | 0.57 | 0.61 | 0.70 | 0.60 | 0.98 | 2.59 | 2.09 | 2.08 | 2.06 | 1.47 | 2.24 | 1.44 | 1.22 | 2.09 | 3.10 | 3.33 | 1.38 | 3.83 | 2.26 |
| 3.75 | 0.71 | 0.84 | 0.67 | 0.68 | 0.80 | 0.77 | 1.12 | 2.45 | 2.28 | 2.06 | 2.14 | 0.65 | 1.39 | 0.85 | 0.93 | 1.64 | 2.68 | 2.82 | 1.33 | 3.36 | 2.36 |
| 3.85 | 0.71 | 0.84 | 0.74 | 0.85 | 0.81 | 0.86 | 1.15 | 2.43 | 2.30 | 2.21 | 2.16 | 0.19 | 0.82 | 0.60 | 0.47 | 1.75 | 2.12 | 2.32 | 0.73 | 2.48 | 1.62 |
| 3.95 | 0.74 | 0.83 | 0.79 | 0.86 | 0.91 | 0.98 | 1.28 | 2.28 | 2.42 | 2.19 | 2.38 | 0.16 | 0.48 | 0.31 | 0.26 | 1.18 | 1.15 | 1.62 | 0.57 | 1.72 | 1.22 |
| 4.05 | 0.73 | 0.83 | 0.85 | 1.03 | 1.12 | 1.10 | 1.30 | 2.21 | 2.07 | 2.27 | 2.04 | 0.23 | 0.18 | 0.31 | 0.16 | 0.72 | 0.76 | 1.20 | 0.46 | 1.14 | 0.71 |
| 4.15 | 0.73 | 0.84 | 0.96 | 1.06 | 1.16 | 1.22 | 1.35 | 1.99 | 2.01 | 1.92 | 2.06 | 0.29 | 0.16 | 0.21 | 0.13 | 0.61 | 0.50 | 0.83 | 0.26 | 0.76 | 0.39 |
| 4.25 | 0.69 | 0.85 | 1.04 | 1.20 | 1.29 | 1.30 | 1.30 | 1.78 | 1.78 | 1.77 | 1.73 | 0.37 | 0.17 | 0.23 | 0.18 | 0.37 | 0.50 | 0.58 | 0.30 | 0.44 | 0.23 |
| 4.35 | 0.71 | 0.88 | 1.08 | 1.29 | 1.40 | 1.39 | 1.29 | 1.38 | 1.65 | 1.60 | 1.61 | 0.38 | 0.19 | 0.27 | 0.18 | 0.40 | 0.21 | 0.49 | 0.20 | 0.41 | 0.33 |
| 4.45 | 0.73 | 0.93 | 1.12 | 1.35 | 1.40 | 1.46 | 1.28 | 1.35 | 1.43 | 1.41 | 1.48 | 0.33 | 0.28 | 0.29 | 0.19 | 0.43 | 0.34 | 0.53 | 0.24 | 0.45 | 0.27 |
| 4.55 | 0.75 | 1.00 | 1.10 | 1.35 | 1.41 | 1.51 | 1.19 | 1.06 | 1.26 | 1.28 | 1.29 | 0.53 | 0.29 | 0.31 | 0.24 | 0.28 | 0.31 | 0.47 | 0.26 | 0.35 | 0.25 |
| 4.65 | 0.80 | 1.04 | 1.09 | 1.32 | 1.41 | 1.46 | 1.17 | 1.09 | 1.10 | 1.19 | 1.17 | 0.53 | 0.35 | 0.45 | 0.30 | 0.29 | 0.33 | 0.44 | 0.37 | 0.49 | 0.34 |
| 4.75 | 0.85 | 1.09 | 0.96 | 1.32 | 1.26 | 1.32 | 1.14 | 0.96 | 0.93 | 1.01 | 1.03 | 0.63 | 0.37 | 0.34 | 0.33 | 0.41 | 0.37 | 0.53 | 0.32 | 0.43 | 0.31 |
| 4.85 | 0.91 | 1.14 | 0.95 | 1.18 | 1.12 | 1.21 | 1.08 | 0.82 | 0.94 | 0.94 | 0.87 | 0.66 | 0.36 | 0.42 | 0.34 | 0.43 | 0.47 | 0.54 | 0.35 | 0.63 | 0.36 |
| 4.95 | 0.95 | 1.17 | 0.91 | 1.10 | 1.00 | 1.12 | 1.06 | 0.78 | 0.89 | 0.84 | 0.84 | 0.93 | 0.42 | 0.48 | 0.38 | 0.34 | 0.41 | 0.55 | 0.37 | 0.61 | 0.41 |
| 5.05 | 1.03 | 1.21 | 0.85 | 1.00 | 0.88 | 1.02 | 1.02 | 0.78 | 0.77 | 0.74 | 0.82 | 0.71 | 0.56 | 0.50 | 0.37 | 0.47 | 0.50 | 0.68 | 0.52 | 0.55 | 0.38 |
| 5.15 | 1.09 | 1.26 | 0.83 | 0.87 | 0.85 | 0.91 | 1.00 | 0.77 | 0.81 | 0.81 | 0.78 | 0.75 | 0.66 | 0.55 | 0.51 | 0.72 | 0.56 | 0.66 | 0.47 | 0.63 | 0.49 |
| 5.25 | 1.12 | 1.25 | 0.79 | 0.87 | 0.79 | 0.84 | 0.99 | 0.71 | 0.72 | 0.73 | 0.78 | 0.77 | 0.70 | 0.51 | 0.55 | 0.74 | 0.60 | 0.76 | 0.55 | 0.70 | 0.61 |
| 5.35 | 1.16 | 1.22 | 0.82 | 0.86 | 0.81 | 0.84 | 0.93 | 0.69 | 0.73 | 0.74 | 0.72 | 1.38 | 0.71 | 0.67 | 0.45 | 0.65 | 0.73 | 0.87 | 0.61 | 0.90 | 0.97 |
| 5.45 | 1.16 | 1.19 | 0.88 | 0.82 | 0.79 | 0.78 | 0.90 | 0.71 | 0.73 | 0.72 | 0.79 | 1.29 | 0.66 | 0.70 | 0.64 | 0.72 | 0.76 | 0.87 | 0.60 | 0.82 | 1.03 |
| 5.55 | 1.14 | 1.14 | 0.87 | 0.81 | 0.84 | 0.82 | 0.87 | 0.70 | 0.71 | 0.84 | 0.66 | 1.10 | 0.80 | 0.73 | 0.57 | 0.75 | 0.78 | 0.93 | 0.77 | 1.01 | 0.89 |
| 5.65 | 1.14 | 1.09 | 0.89 | 0.87 | 0.85 | 0.84 | 0.87 | 0.72 | 0.69 | 0.74 | 0.71 | 1.29 | 0.91 | 0.69 | 0.72 | 0.84 | 0.89 | 1.07 | 0.74 | 0.94 | 1.26 |
| 5.75 | 1.10 | 1.05 | 0.92 | 0.88 | 0.84 | 0.87 | 0.85 | 0.75 | 0.79 | 0.77 | 0.74 | 1.54 | 0.84 | 0.86 | 0.81 | 1.05 | 1.08 | 1.02 | 0.73 | 1.11 | 1.36 |
| 5.85 | 1.06 | 0.99 | 0.92 | 0.90 | 0.85 | 0.85 | 0.87 | 0.80 | 0.75 | 0.89 | 0.80 | 1.52 | 1.01 | 0.85 | 0.77 | 0.93 | 0.98 | 1.14 | 1.05 | 1.15 | 1.25 |
| 5.95 | 1.03 | 0.98 | 0.94 | 0.92 | 0.86 | 0.90 | 0.84 | 0.81 | 0.74 | 0.88 | 0.76 | 1.42 | 1.00 | 0.94 | 0.82 | 1.08 | 1.09 | 1.14 | 0.85 | 1.19 | 1.09 |

At 1940 K:

| r (Å) | O–O | O–K | O–V | O–Nb | O–Sb | O–Ta | K–K | K–V | K–Nb | K–Sb | K–Ta | V–V | V–Nb | V–Sb | V–Ta | Nb–Nb | Nb–Sb | Nb–Ta | Sb–Sb | Sb–Ta | Ta–Ta |
| --- | --- | --- | --- | --- | --- | --- | --- | --- | --- | --- | --- | --- | --- | --- | --- | --- | --- | --- | --- | --- | --- |
| 1.15 | 0.08 | 0 | 0 | 0 | 0 | 0 | 0 | 0 | 0 | 0 | 0 | 0 | 0 | 0 | 0 | 0 | 0 | 0 | 0 | 0 | 0 |
| 1.25 | 0.10 | 0 | 0 | 0 | 0 | 0 | 0 | 0 | 0 | 0 | 0 | 0 | 0 | 0 | 0 | 0 | 0 | 0 | 0 | 0 | 0 |
| 1.35 | 0.03 | 0 | 0 | 0 | 0 | 0 | 0 | 0 | 0 | 0 | 0 | 0 | 0 | 0 | 0 | 0 | 0 | 0 | 0 | 0 | 0 |
| 1.45 | 0.02 | 0 | 0.13 | 0 | 0 | 0 | 0 | 0 | 0 | 0 | 0 | 0 | 0 | 0 | 0 | 0 | 0 | 0 | 0 | 0 | 0 |
| 1.55 | 0.02 | 0 | 4.22 | 0.03 | 0 | 0.01 | 0 | 0 | 0 | 0 | 0 | 0 | 0 | 0 | 0 | 0 | 0 | 0 | 0 | 0 | 0 |
| 1.65 | 0.01 | 0 | 13.10 | 1.77 | 0.14 | 0.93 | 0 | 0 | 0 | 0 | 0 | 0 | 0 | 0 | 0 | 0 | 0 | 0 | 0 | 0 | 0 |
| 1.75 | 0 | 0 | 11.10 | 8.30 | 3.22 | 6.78 | 0 | 0 | 0 | 0 | 0 | 0 | 0 | 0 | 0 | 0 | 0 | 0 | 0 | 0 | 0 |
| 1.85 | 0 | 0 | 6.45 | 9.51 | 10.98 | 10.84 | 0 | 0 | 0 | 0 | 0 | 0 | 0 | 0 | 0 | 0 | 0 | 0 | 0 | 0 | 0 |
| 1.95 | 0 | 0 | 3.32 | 7.27 | 10.36 | 8.72 | 0 | 0 | 0 | 0 | 0 | 0 | 0 | 0 | 0 | 0 | 0 | 0 | 0 | 0 | 0 |
| 2.05 | 0 | 0.02 | 1.29 | 5.00 | 5.52 | 5.39 | 0 | 0 | 0 | 0 | 0 | 0 | 0 | 0 | 0 | 0 | 0 | 0 | 0 | 0 | 0 |
| 2.15 | 0.03 | 0.14 | 0.50 | 2.74 | 2.44 | 2.96 | 0 | 0 | 0 | 0 | 0 | 0 | 0 | 0 | 0 | 0 | 0 | 0 | 0 | 0 | 0 |
| 2.25 | 0.09 | 0.50 | 0.19 | 1.50 | 1.06 | 1.48 | 0 | 0 | 0 | 0 | 0 | 0 | 0 | 0 | 0 | 0 | 0 | 0 | 0 | 0 | 0 |
| 2.35 | 0.31 | 1.07 | 0.12 | 0.77 | 0.52 | 0.79 | 0 | 0 | 0 | 0 | 0 | 0 | 0 | 0 | 0 | 0 | 0 | 0 | 0 | 0 | 0 |
| 2.45 | 0.72 | 1.50 | 0.08 | 0.53 | 0.33 | 0.42 | 0 | 0 | 0 | 0 | 0 | 0 | 0 | 0 | 0 | 0 | 0 | 0 | 0 | 0 | 0 |
| 2.55 | 1.30 | 1.88 | 0.06 | 0.29 | 0.19 | 0.26 | 0.01 | 0 | 0 | 0 | 0 | 0 | 0 | 0 | 0 | 0 | 0 | 0 | 0 | 0 | 0 |
| 2.65 | 1.89 | 1.92 | 0.08 | 0.24 | 0.19 | 0.20 | 0.04 | 0.01 | 0 | 0 | 0 | 0.05 | 0.07 | 0.05 | 0.02 | 0 | 0.02 | 0 | 0 | 0.02 | 0 |
| 2.75 | 2.37 | 1.91 | 0.08 | 0.20 | 0.20 | 0.19 | 0.09 | 0.07 | 0.01 | 0.02 | 0.01 | 0.43 | 0.11 | 0.15 | 0.11 | 0.04 | 0.09 | 0.04 | 0.17 | 0.02 | 0 |
| 2.85 | 2.56 | 1.73 | 0.10 | 0.22 | 0.21 | 0.17 | 0.15 | 0.19 | 0.05 | 0.05 | 0 | 0.99 | 0.54 | 0.18 | 0.34 | 0.16 | 0.14 | 0.34 | 0.32 | 0.18 | 0.32 |
| 2.95 | 2.45 | 1.55 | 0.11 | 0.21 | 0.21 | 0.16 | 0.21 | 0.32 | 0.07 | 0.12 | 0.12 | 1.12 | 0.76 | 0.24 | 0.52 | 0.33 | 0.86 | 0.84 | 1.12 | 0.99 | 1.12 |
| 3.05 | 2.14 | 1.39 | 0.15 | 0.17 | 0.26 | 0.16 | 0.31 | 0.63 | 0.25 | 0.26 | 0.20 | 2.09 | 1.05 | 0.53 | 0.84 | 0.77 | 1.38 | 1.73 | 2.17 | 1.52 | 1.61 |
| 3.15 | 1.74 | 1.25 | 0.27 | 0.21 | 0.26 | 0.20 | 0.48 | 1.08 | 0.53 | 0.57 | 0.43 | 2.23 | 1.18 | 0.90 | 0.84 | 1.12 | 1.80 | 2.23 | 2.03 | 2.97 | 2.33 |
| 3.25 | 1.37 | 1.13 | 0.27 | 0.26 | 0.36 | 0.27 | 0.54 | 1.74 | 0.80 | 0.84 | 0.78 | 2.83 | 1.26 | 1.09 | 1.00 | 1.14 | 2.49 | 2.45 | 2.40 | 2.57 | 2.01 |
| 3.35 | 1.09 | 1.03 | 0.38 | 0.35 | 0.38 | 0.30 | 0.71 | 1.92 | 1.21 | 1.21 | 1.16 | 3.72 | 2.14 | 1.31 | 1.51 | 1.33 | 2.26 | 2.62 | 2.26 | 2.29 | 2.21 |
| 3.45 | 0.88 | 0.98 | 0.43 | 0.36 | 0.46 | 0.44 | 0.77 | 2.04 | 1.47 | 1.59 | 1.53 | 3.12 | 2.17 | 1.45 | 1.52 | 1.37 | 2.56 | 2.34 | 2.13 | 2.60 | 1.89 |
| 3.55 | 0.74 | 0.90 | 0.54 | 0.49 | 0.55 | 0.50 | 0.85 | 2.35 | 1.81 | 1.85 | 1.91 | 2.90 | 2.32 | 1.36 | 1.78 | 1.31 | 2.74 | 2.99 | 2.44 | 3.30 | 2.46 |
| 3.65 | 0.69 | 0.90 | 0.63 | 0.60 | 0.61 | 0.58 | 1.00 | 2.33 | 1.98 | 2.15 | 1.98 | 1.57 | 2.04 | 1.08 | 1.63 | 1.76 | 2.86 | 2.95 | 1.93 | 3.18 | 2.64 |
| 3.75 | 0.69 | 0.86 | 0.72 | 0.71 | 0.69 | 0.70 | 1.06 | 2.32 | 2.04 | 2.17 | 2.11 | 0.77 | 1.65 | 0.84 | 1.17 | 1.83 | 2.71 | 3.15 | 1.65 | 3.15 | 2.36 |
| 3.85 | 0.70 | 0.86 | 0.81 | 0.80 | 0.82 | 0.83 | 1.10 | 2.22 | 2.31 | 2.26 | 2.11 | 0.44 | 1.14 | 0.63 | 0.77 | 1.32 | 2.25 | 2.85 | 1.08 | 2.18 | 2.07 |
| 3.95 | 0.72 | 0.86 | 0.85 | 0.94 | 0.88 | 0.96 | 1.23 | 2.19 | 2.05 | 2.23 | 2.19 | 0.19 | 0.56 | 0.44 | 0.40 | 1.15 | 1.03 | 1.79 | 0.79 | 1.43 | 1.30 |
| 4.05 | 0.71 | 0.83 | 0.97 | 0.98 | 0.97 | 1.09 | 1.24 | 1.98 | 2.20 | 2.10 | 2.04 | 0.22 | 0.36 | 0.26 | 0.27 | 0.64 | 0.97 | 1.25 | 0.64 | 1.04 | 0.91 |
| 4.15 | 0.71 | 0.87 | 1.03 | 1.08 | 1.13 | 1.18 | 1.16 | 1.91 | 1.92 | 1.91 | 1.87 | 0.17 | 0.32 | 0.26 | 0.28 | 0.38 | 0.66 | 0.63 | 0.38 | 0.61 | 0.59 |
| 4.25 | 0.70 | 0.88 | 1.09 | 1.18 | 1.24 | 1.25 | 1.24 | 1.68 | 1.92 | 1.90 | 1.81 | 0.27 | 0.26 | 0.31 | 0.19 | 0.47 | 0.39 | 0.48 | 0.27 | 0.42 | 0.29 |
| 4.35 | 0.73 | 0.90 | 1.15 | 1.28 | 1.24 | 1.35 | 1.25 | 1.37 | 1.68 | 1.58 | 1.67 | 0.35 | 0.27 | 0.31 | 0.23 | 0.38 | 0.41 | 0.40 | 0.33 | 0.37 | 0.41 |
| 4.45 | 0.72 | 0.93 | 1.12 | 1.33 | 1.35 | 1.40 | 1.23 | 1.25 | 1.48 | 1.42 | 1.39 | 0.30 | 0.22 | 0.27 | 0.30 | 0.25 | 0.45 | 0.41 | 0.30 | 0.36 | 0.33 |
| 4.55 | 0.76 | 0.97 | 1.12 | 1.31 | 1.33 | 1.43 | 1.21 | 1.20 | 1.29 | 1.31 | 1.30 | 0.36 | 0.36 | 0.40 | 0.34 | 0.39 | 0.31 | 0.41 | 0.24 | 0.39 | 0.36 |
| 4.65 | 0.80 | 1.05 | 1.14 | 1.35 | 1.24 | 1.42 | 1.10 | 1.04 | 1.17 | 1.14 | 1.18 | 0.42 | 0.35 | 0.40 | 0.34 | 0.35 | 0.42 | 0.46 | 0.33 | 0.41 | 0.48 |
| 4.75 | 0.86 | 1.08 | 1.04 | 1.28 | 1.19 | 1.35 | 1.13 | 0.91 | 1.07 | 1.03 | 0.99 | 0.53 | 0.39 | 0.40 | 0.40 | 0.32 | 0.38 | 0.44 | 0.43 | 0.37 | 0.39 |
| 4.85 | 0.89 | 1.12 | 0.94 | 1.16 | 1.13 | 1.21 | 1.09 | 0.85 | 0.96 | 1.01 | 0.96 | 0.89 | 0.48 | 0.46 | 0.41 | 0.39 | 0.51 | 0.52 | 0.36 | 0.48 | 0.37 |
| 4.95 | 0.97 | 1.19 | 0.92 | 1.08 | 0.99 | 1.09 | 1.04 | 0.88 | 0.86 | 0.89 | 0.92 | 0.75 | 0.57 | 0.57 | 0.54 | 0.54 | 0.57 | 0.66 | 0.59 | 0.44 | 0.42 |
| 5.05 | 1.03 | 1.21 | 0.86 | 1.01 | 0.93 | 1.02 | 1.06 | 0.75 | 0.76 | 0.81 | 0.78 | 0.61 | 0.61 | 0.63 | 0.55 | 0.46 | 0.72 | 0.57 | 0.41 | 0.42 | 0.57 |
| 5.15 | 1.07 | 1.23 | 0.81 | 0.94 | 0.87 | 0.96 | 1.06 | 0.79 | 0.84 | 0.75 | 0.75 | 0.97 | 0.56 | 0.61 | 0.61 | 0.45 | 0.63 | 0.65 | 0.53 | 0.72 | 0.59 |
| 5.25 | 1.10 | 1.21 | 0.84 | 0.88 | 0.81 | 0.89 | 0.99 | 0.70 | 0.72 | 0.79 | 0.78 | 0.78 | 0.57 | 0.64 | 0.58 | 0.52 | 0.76 | 0.79 | 0.52 | 0.66 | 0.76 |
| 5.35 | 1.14 | 1.22 | 0.85 | 0.82 | 0.85 | 0.84 | 0.94 | 0.78 | 0.73 | 0.76 | 0.78 | 1.06 | 0.72 | 0.76 | 0.65 | 0.69 | 0.75 | 0.84 | 0.60 | 0.66 | 0.59 |
| 5.45 | 1.14 | 1.18 | 0.86 | 0.83 | 0.87 | 0.83 | 0.95 | 0.70 | 0.74 | 0.75 | 0.67 | 1.06 | 0.71 | 0.77 | 0.66 | 0.78 | 0.87 | 1.01 | 0.64 | 0.78 | 0.72 |
| 5.55 | 1.15 | 1.13 | 0.87 | 0.84 | 0.89 | 0.82 | 0.87 | 0.73 | 0.75 | 0.75 | 0.72 | 1.41 | 0.86 | 0.89 | 0.82 | 0.77 | 0.89 | 0.98 | 0.78 | 0.82 | 0.93 |
| 5.65 | 1.14 | 1.09 | 0.90 | 0.89 | 0.87 | 0.86 | 0.89 | 0.77 | 0.79 | 0.74 | 0.72 | 1.31 | 0.79 | 1.01 | 1.00 | 0.71 | 0.97 | 1.14 | 0.77 | 1.01 | 0.83 |
| 5.75 | 1.11 | 1.05 | 0.92 | 0.85 | 0.86 | 0.86 | 0.89 | 0.74 | 0.74 | 0.81 | 0.74 | 1.28 | 0.87 | 0.94 | 0.80 | 0.92 | 1.02 | 1.19 | 0.91 | 1.08 | 0.84 |
| 5.85 | 1.05 | 1.00 | 0.94 | 0.86 | 0.91 | 0.88 | 0.85 | 0.83 | 0.82 | 0.78 | 0.77 | 1.27 | 0.83 | 1.02 | 1.00 | 1.14 | 1.10 | 1.09 | 1.03 | 1.15 | 0.99 |
| 5.95 | 1.03 | 0.97 | 0.93 | 0.88 | 0.90 | 0.89 | 0.90 | 0.83 | 0.85 | 0.84 | 0.83 | 1.28 | 0.98 | 1.15 | 0.94 | 1.06 | 1.16 | 1.15 | 0.96 | 1.16 | 1.20 |

At 2190 K:

| r (Å) | O–O | O–K | O–V | O–Nb | O–Sb | O–Ta | K–K | K–V | K–Nb | K–Sb | K–Ta | V–V | V–Nb | V–Sb | V–Ta | Nb–Nb | Nb–Sb | Nb–Ta | Sb–Sb | Sb–Ta | Ta–Ta |
| --- | --- | --- | --- | --- | --- | --- | --- | --- | --- | --- | --- | --- | --- | --- | --- | --- | --- | --- | --- | --- | --- |
| 1.15 | 0.24 | 0 | 0 | 0 | 0 | 0 | 0 | 0 | 0 | 0 | 0 | 0 | 0 | 0 | 0 | 0 | 0 | 0 | 0 | 0 | 0 |
| 1.25 | 0.30 | 0 | 0 | 0 | 0 | 0 | 0 | 0 | 0 | 0 | 0 | 0 | 0 | 0 | 0 | 0 | 0 | 0 | 0 | 0 | 0 |
| 1.35 | 0.10 | 0 | 0 | 0 | 0 | 0 | 0 | 0 | 0 | 0 | 0 | 0 | 0 | 0 | 0 | 0 | 0 | 0 | 0 | 0 | 0 |
| 1.45 | 0.01 | 0 | 0.18 | 0 | 0 | 0 | 0 | 0 | 0 | 0 | 0 | 0 | 0 | 0 | 0 | 0 | 0 | 0 | 0 | 0 | 0 |
| 1.55 | 0.01 | 0 | 4.72 | 0.07 | 0 | 0.01 | 0 | 0 | 0 | 0 | 0 | 0 | 0 | 0 | 0 | 0 | 0 | 0 | 0 | 0 | 0 |
| 1.65 | 0 | 0 | 12.97 | 2.14 | 0.13 | 1.10 | 0 | 0 | 0 | 0 | 0 | 0 | 0 | 0 | 0 | 0 | 0 | 0 | 0 | 0 | 0 |
| 1.75 | 0 | 0 | 11.65 | 8.54 | 3.23 | 7.17 | 0 | 0 | 0 | 0 | 0 | 0 | 0 | 0 | 0 | 0 | 0 | 0 | 0 | 0 | 0 |
| 1.85 | 0 | 0 | 6.48 | 9.93 | 9.24 | 10.97 | 0 | 0 | 0 | 0 | 0 | 0 | 0 | 0 | 0 | 0 | 0 | 0 | 0 | 0 | 0 |
| 1.95 | 0 | 0 | 3.30 | 7.48 | 9.63 | 8.85 | 0 | 0 | 0 | 0 | 0 | 0 | 0 | 0 | 0 | 0 | 0 | 0 | 0 | 0 | 0 |
| 2.05 | 0.01 | 0.04 | 1.52 | 4.90 | 5.28 | 5.65 | 0 | 0 | 0 | 0 | 0 | 0 | 0 | 0 | 0 | 0 | 0 | 0 | 0 | 0 | 0 |
| 2.15 | 0.03 | 0.22 | 0.56 | 2.64 | 2.50 | 2.84 | 0 | 0 | 0 | 0 | 0 | 0 | 0 | 0 | 0 | 0 | 0 | 0 | 0 | 0 | 0 |
| 2.25 | 0.12 | 0.54 | 0.25 | 1.37 | 1.17 | 1.49 | 0 | 0 | 0 | 0 | 0 | 0 | 0 | 0 | 0 | 0 | 0 | 0 | 0 | 0 | 0 |
| 2.35 | 0.33 | 1.12 | 0.13 | 0.89 | 0.64 | 0.80 | 0 | 0 | 0 | 0 | 0 | 0 | 0 | 0 | 0 | 0 | 0 | 0 | 0 | 0 | 0 |
| 2.45 | 0.75 | 1.50 | 0.05 | 0.39 | 0.40 | 0.53 | 0 | 0 | 0 | 0 | 0 | 0 | 0 | 0 | 0 | 0 | 0 | 0 | 0 | 0 | 0 |
| 2.55 | 1.28 | 1.81 | 0.06 | 0.29 | 0.31 | 0.28 | 0.02 | 0 | 0 | 0 | 0 | 0.05 | 0.03 | 0 | 0 | 0 | 0 | 0 | 0 | 0 | 0 |
| 2.65 | 1.81 | 1.92 | 0.07 | 0.26 | 0.30 | 0.25 | 0.05 | 0.02 | 0 | 0.01 | 0 | 0.14 | 0.05 | 0.02 | 0.10 | 0 | 0.02 | 0 | 0 | 0 | 0 |
| 2.75 | 2.28 | 1.81 | 0.08 | 0.18 | 0.25 | 0.16 | 0.10 | 0.06 | 0.02 | 0.02 | 0.01 | 0.36 | 0.13 | 0.25 | 0.29 | 0.05 | 0.04 | 0.09 | 0.04 | 0.09 | 0.09 |
| 2.85 | 2.43 | 1.74 | 0.08 | 0.18 | 0.20 | 0.18 | 0.19 | 0.19 | 0.07 | 0.08 | 0.04 | 0.41 | 0.25 | 0.23 | 0.33 | 0.37 | 0.25 | 0.33 | 0.46 | 0.23 | 0.46 |
| 2.95 | 2.40 | 1.53 | 0.12 | 0.21 | 0.22 | 0.16 | 0.22 | 0.49 | 0.15 | 0.17 | 0.09 | 1.13 | 0.84 | 0.66 | 0.64 | 0.51 | 0.35 | 1.04 | 0.93 | 0.70 | 1.05 |
| 3.05 | 2.11 | 1.38 | 0.16 | 0.23 | 0.32 | 0.19 | 0.34 | 0.83 | 0.28 | 0.31 | 0.21 | 1.63 | 1.08 | 0.82 | 0.68 | 1.24 | 0.98 | 1.78 | 1.46 | 1.69 | 1.93 |
| 3.15 | 1.73 | 1.26 | 0.25 | 0.26 | 0.34 | 0.25 | 0.51 | 1.14 | 0.59 | 0.66 | 0.45 | 2.12 | 1.33 | 1.13 | 0.68 | 1.47 | 1.64 | 2.32 | 2.05 | 1.98 | 2.83 |
| 3.25 | 1.39 | 1.13 | 0.27 | 0.27 | 0.39 | 0.30 | 0.58 | 1.50 | 0.81 | 0.92 | 0.85 | 2.89 | 1.60 | 1.80 | 1.06 | 1.82 | 1.71 | 2.76 | 1.67 | 2.43 | 3.14 |
| 3.35 | 1.12 | 1.05 | 0.34 | 0.34 | 0.43 | 0.36 | 0.67 | 1.90 | 1.15 | 1.31 | 1.03 | 2.48 | 2.02 | 1.75 | 1.33 | 1.90 | 2.05 | 2.69 | 2.29 | 2.27 | 2.95 |
| 3.45 | 0.90 | 0.99 | 0.46 | 0.37 | 0.50 | 0.43 | 0.78 | 2.11 | 1.58 | 1.59 | 1.56 | 2.71 | 1.80 | 2.32 | 1.38 | 2.02 | 2.29 | 2.25 | 2.07 | 2.65 | 3.59 |
| 3.55 | 0.76 | 0.95 | 0.50 | 0.53 | 0.55 | 0.51 | 0.94 | 2.35 | 1.82 | 1.68 | 1.85 | 2.29 | 2.33 | 2.33 | 1.51 | 2.20 | 1.98 | 2.62 | 2.34 | 1.98 | 3.52 |
| 3.65 | 0.71 | 0.94 | 0.68 | 0.51 | 0.61 | 0.58 | 0.88 | 2.17 | 2.00 | 1.84 | 2.09 | 1.88 | 2.00 | 1.82 | 1.48 | 2.39 | 2.30 | 2.66 | 2.19 | 2.76 | 3.53 |
| 3.75 | 0.71 | 0.88 | 0.77 | 0.68 | 0.76 | 0.71 | 1.03 | 2.33 | 2.19 | 2.08 | 1.90 | 0.65 | 1.65 | 1.44 | 1.12 | 2.27 | 2.00 | 2.33 | 2.00 | 2.18 | 4.09 |
| 3.85 | 0.72 | 0.88 | 0.82 | 0.75 | 0.75 | 0.86 | 1.06 | 2.23 | 2.22 | 2.11 | 2.10 | 0.53 | 0.92 | 0.99 | 0.81 | 1.79 | 1.62 | 1.85 | 1.34 | 1.98 | 2.88 |
| 3.95 | 0.72 | 0.86 | 0.94 | 0.86 | 0.87 | 0.90 | 1.17 | 2.15 | 2.21 | 2.03 | 2.10 | 0.24 | 0.54 | 0.59 | 0.31 | 1.33 | 1.32 | 1.48 | 1.22 | 1.35 | 2.16 |
| 4.05 | 0.71 | 0.88 | 0.99 | 0.96 | 0.94 | 1.05 | 1.25 | 1.99 | 2.16 | 2.00 | 2.02 | 0.12 | 0.33 | 0.39 | 0.26 | 0.73 | 1.00 | 0.79 | 0.64 | 0.90 | 1.18 |
| 4.15 | 0.71 | 0.88 | 1.05 | 1.03 | 1.05 | 1.15 | 1.19 | 1.84 | 1.98 | 2.02 | 1.92 | 0.18 | 0.30 | 0.35 | 0.21 | 0.49 | 0.68 | 0.46 | 0.75 | 0.62 | 0.95 |
| 4.25 | 0.72 | 0.89 | 0.99 | 1.18 | 1.16 | 1.26 | 1.25 | 1.72 | 1.83 | 1.80 | 1.87 | 0.23 | 0.22 | 0.32 | 0.16 | 0.39 | 0.50 | 0.33 | 0.69 | 0.46 | 0.71 |
| 4.35 | 0.74 | 0.92 | 1.11 | 1.18 | 1.24 | 1.30 | 1.20 | 1.52 | 1.66 | 1.67 | 1.50 | 0.32 | 0.36 | 0.30 | 0.21 | 0.27 | 0.52 | 0.31 | 0.45 | 0.47 | 0.43 |
| 4.45 | 0.74 | 0.96 | 1.12 | 1.30 | 1.22 | 1.41 | 1.20 | 1.30 | 1.41 | 1.43 | 1.35 | 0.29 | 0.32 | 0.31 | 0.20 | 0.50 | 0.37 | 0.38 | 0.60 | 0.56 | 0.36 |
| 4.55 | 0.78 | 0.99 | 1.17 | 1.31 | 1.26 | 1.44 | 1.14 | 1.11 | 1.35 | 1.31 | 1.31 | 0.25 | 0.48 | 0.35 | 0.39 | 0.43 | 0.41 | 0.28 | 0.38 | 0.52 | 0.49 |
| 4.65 | 0.80 | 1.01 | 1.14 | 1.29 | 1.26 | 1.35 | 1.19 | 1.09 | 1.20 | 1.24 | 1.18 | 0.20 | 0.57 | 0.30 | 0.35 | 0.45 | 0.40 | 0.34 | 0.50 | 0.45 | 0.56 |
| 4.75 | 0.87 | 1.09 | 1.04 | 1.26 | 1.23 | 1.26 | 1.09 | 0.90 | 1.06 | 1.03 | 1.10 | 0.47 | 0.44 | 0.43 | 0.39 | 0.47 | 0.46 | 0.38 | 0.29 | 0.44 | 0.45 |
| 4.85 | 0.92 | 1.13 | 0.98 | 1.10 | 1.06 | 1.22 | 1.04 | 0.86 | 0.96 | 1.10 | 0.95 | 0.53 | 0.52 | 0.46 | 0.49 | 0.36 | 0.40 | 0.31 | 0.51 | 0.59 | 0.42 |
| 4.95 | 0.96 | 1.15 | 0.93 | 1.09 | 1.08 | 1.11 | 1.06 | 0.89 | 0.78 | 0.93 | 0.93 | 0.54 | 0.67 | 0.59 | 0.41 | 0.39 | 0.73 | 0.41 | 0.50 | 0.61 | 0.72 |
| 5.05 | 0.99 | 1.18 | 0.88 | 1.00 | 0.96 | 1.05 | 1.04 | 0.74 | 0.89 | 0.82 | 0.87 | 0.54 | 0.63 | 0.65 | 0.53 | 0.45 | 0.62 | 0.44 | 0.61 | 0.75 | 0.52 |
| 5.15 | 1.04 | 1.23 | 0.83 | 0.90 | 0.92 | 0.94 | 1.00 | 0.76 | 0.77 | 0.85 | 0.78 | 0.78 | 0.75 | 0.63 | 0.58 | 0.56 | 0.67 | 0.52 | 0.65 | 0.70 | 0.77 |
| 5.25 | 1.11 | 1.23 | 0.87 | 0.87 | 0.89 | 0.83 | 0.95 | 0.75 | 0.78 | 0.85 | 0.81 | 0.74 | 0.84 | 0.67 | 0.69 | 0.56 | 0.67 | 0.52 | 0.48 | 0.69 | 0.93 |
| 5.35 | 1.11 | 1.21 | 0.84 | 0.86 | 0.86 | 0.89 | 0.93 | 0.80 | 0.77 | 0.76 | 0.77 | 0.81 | 0.90 | 0.56 | 0.71 | 0.75 | 0.70 | 0.57 | 0.66 | 0.74 | 0.94 |
| 5.45 | 1.10 | 1.17 | 0.90 | 0.87 | 0.87 | 0.86 | 0.93 | 0.76 | 0.82 | 0.76 | 0.80 | 0.87 | 0.99 | 0.78 | 0.76 | 0.79 | 0.66 | 0.66 | 0.84 | 0.83 | 0.91 |
| 5.55 | 1.12 | 1.13 | 0.89 | 0.87 | 0.88 | 0.84 | 0.91 | 0.80 | 0.70 | 0.77 | 0.77 | 1.05 | 1.12 | 0.63 | 0.68 | 0.65 | 0.76 | 0.78 | 0.95 | 0.99 | 1.10 |
| 5.65 | 1.12 | 1.09 | 0.93 | 0.84 | 0.88 | 0.86 | 0.86 | 0.75 | 0.74 | 0.77 | 0.76 | 1.15 | 1.08 | 0.86 | 0.92 | 0.68 | 0.82 | 0.91 | 0.65 | 1.02 | 0.96 |
| 5.75 | 1.10 | 1.04 | 0.90 | 0.86 | 0.87 | 0.91 | 0.96 | 0.83 | 0.76 | 0.80 | 0.82 | 1.12 | 1.06 | 0.91 | 0.94 | 0.75 | 0.95 | 0.94 | 1.02 | 1.01 | 1.11 |
| 5.85 | 1.08 | 1.00 | 0.92 | 0.87 | 0.90 | 0.88 | 0.93 | 0.87 | 0.85 | 0.83 | 0.83 | 1.10 | 1.07 | 0.87 | 1.09 | 1.04 | 1.00 | 0.86 | 1.00 | 1.19 | 1.03 |
| 5.95 | 1.03 | 0.97 | 0.91 | 0.89 | 0.91 | 0.88 | 0.87 | 0.84 | 0.81 | 0.87 | 0.82 | 1.00 | 1.24 | 0.95 | 0.97 | 1.17 | 0.98 | 0.90 | 0.83 | 1.19 | 1.19 |

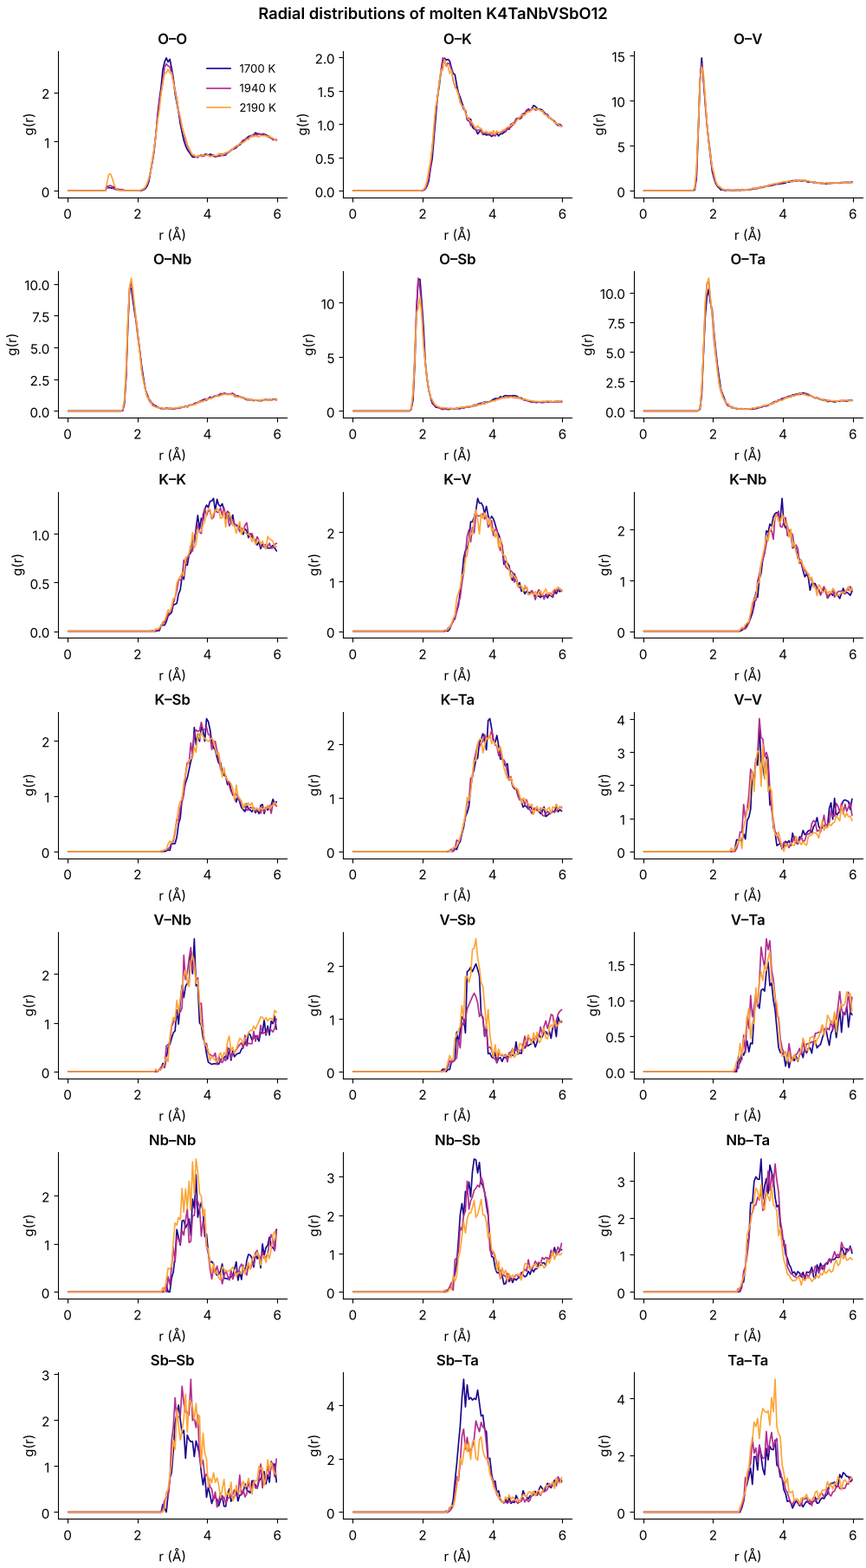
The radial distribution of each pair of elements in molten K4TaNbVSbO12, at 1700, 1940 and 2190 K.

The number of neighbours is the integral of 4πr²ρ g(r) out to the minimum after the first peak, on the finer steps. A peak under 0.8 doesn't count, and a pair is left out unless g(r), smoothed, then falls to under 1 and under 0.6 of the peak within the range gathered.

| T (K) | Pair | Peak (Å) | Height | Minimum (Å) | Of the second round the first | Of the first round the second |
| --- | --- | --- | --- | --- | --- | --- |
| 1700 | O–O | 2.83 | 2.7 | 3.70 | 6.10 | 6.10 |
| 1940 | O–O | 2.83 | 2.6 | 3.75 | 6.11 | 6.11 |
| 2190 | O–O | 2.88 | 2.5 | 3.75 | 5.84 | 5.84 |
| 1700 | O–K | 2.62 | 2.0 | 4.00 | 2.34 | 7.02 |
| 1940 | O–K | 2.58 | 2.0 | 4.05 | 2.35 | 7.04 |
| 2190 | O–K | 2.62 | 2.0 | 4.00 | 2.20 | 6.60 |
| 1700 | O–V | 1.68 | 14.7 | 2.60 | 0.34 | 4.08 |
| 1940 | O–V | 1.68 | 14.1 | 2.60 | 0.34 | 4.09 |
| 2190 | O–V | 1.68 | 13.7 | 2.55 | 0.34 | 4.05 |
| 1700 | O–Nb | 1.78 | 9.6 | 3.00 | 0.41 | 4.95 |
| 1940 | O–Nb | 1.83 | 10.1 | 3.05 | 0.41 | 4.86 |
| 2190 | O–Nb | 1.83 | 10.4 | 2.85 | 0.39 | 4.63 |
| 1700 | O–Sb | 1.93 | 12.2 | 2.70 | 0.38 | 4.60 |
| 1940 | O–Sb | 1.88 | 12.3 | 2.70 | 0.37 | 4.40 |
| 2190 | O–Sb | 1.93 | 10.5 | 2.90 | 0.35 | 4.14 |
| 1700 | O–Ta | 1.88 | 10.3 | 3.05 | 0.43 | 5.19 |
| 1940 | O–Ta | 1.88 | 11.0 | 3.00 | 0.41 | 4.96 |
| 2190 | O–Ta | 1.88 | 11.2 | 2.90 | 0.40 | 4.86 |
| 1700 | K–V | 3.58 | 2.7 | 5.40 | 1.70 | 6.79 |
| 1940 | K–V | 3.53 | 2.4 | 5.50 | 1.65 | 6.60 |
| 2190 | K–V | 3.78 | 2.4 | 5.20 | 1.42 | 5.70 |
| 1700 | K–Nb | 3.98 | 2.6 | 5.60 | 1.69 | 6.76 |
| 1940 | K–Nb | 3.88 | 2.4 | 5.35 | 1.50 | 5.99 |
| 2190 | K–Nb | 3.83 | 2.3 | 5.60 | 1.61 | 6.43 |
| 1700 | K–Sb | 3.98 | 2.4 | 5.40 | 1.54 | 6.16 |
| 1940 | K–Sb | 3.83 | 2.3 | 5.55 | 1.63 | 6.54 |
| 2190 | K–Sb | 3.83 | 2.1 | 5.50 | 1.55 | 6.19 |
| 1700 | K–Ta | 3.93 | 2.5 | 5.60 | 1.67 | 6.68 |
| 1940 | K–Ta | 3.98 | 2.3 | 5.50 | 1.56 | 6.26 |
| 2190 | K–Ta | 3.93 | 2.2 | 5.70 | 1.64 | 6.56 |
| 1700 | V–V | 3.33 | 3.8 | 4.00 | 0.58 | 0.58 |
| 1940 | V–V | 3.33 | 4.0 | 4.10 | 0.69 | 0.69 |
| 2190 | V–V | 3.43 | 3.2 | 4.05 | 0.57 | 0.57 |
| 1700 | V–Nb | 3.62 | 2.7 | 4.20 | 0.53 | 0.53 |
| 1940 | V–Nb | 3.53 | 2.5 | 4.45 | 0.61 | 0.61 |
| 2190 | V–Nb | 3.58 | 2.4 | 4.25 | 0.55 | 0.55 |
| 1700 | V–Sb | 3.53 | 2.0 | 4.25 | 0.46 | 0.46 |
| 1940 | V–Sb | 3.48 | 1.5 | 4.15 | 0.35 | 0.35 |
| 2190 | V–Sb | 3.53 | 2.5 | 4.45 | 0.58 | 0.58 |
| 1700 | V–Ta | 3.58 | 1.5 | 4.20 | 0.32 | 0.32 |
| 1940 | V–Ta | 3.53 | 1.9 | 4.35 | 0.44 | 0.44 |
| 2190 | V–Ta | 3.62 | 1.7 | 4.25 | 0.39 | 0.39 |
| 1700 | Nb–Nb | 3.68 | 2.4 | 4.60 | 0.65 | 0.65 |
| 1940 | Nb–Nb | 3.68 | 1.9 | 4.45 | 0.56 | 0.56 |
| 2190 | Nb–Nb | 3.68 | 2.8 | 4.35 | 0.70 | 0.70 |
| 1700 | Nb–Sb | 3.48 | 3.5 | 4.40 | 0.97 | 0.97 |
| 1940 | Nb–Sb | 3.68 | 3.0 | 4.60 | 0.93 | 0.93 |
| 2190 | Nb–Sb | 3.68 | 2.4 | 4.55 | 0.75 | 0.75 |
| 1700 | Nb–Ta | 3.38 | 3.6 | 4.65 | 1.16 | 1.16 |
| 1940 | Nb–Ta | 3.78 | 3.5 | 4.40 | 1.01 | 1.01 |
| 2190 | Nb–Ta | 3.38 | 2.9 | 4.55 | 0.87 | 0.87 |
| 1700 | Sb–Sb | 3.18 | 2.3 | 4.50 | 0.57 | 0.57 |
| 1940 | Sb–Sb | 3.28 | 2.7 | 4.30 | 0.71 | 0.71 |
| 2190 | Sb–Sb | 3.48 | 2.4 | 4.75 | 0.83 | 0.83 |
| 1700 | Sb–Ta | 3.18 | 5.0 | 4.55 | 1.43 | 1.43 |
| 2190 | Sb–Ta | 3.68 | 2.8 | 4.35 | 0.80 | 0.80 |
| 1700 | Ta–Ta | 3.78 | 2.5 | 4.55 | 0.75 | 0.75 |
| 2190 | Ta–Ta | 3.78 | 4.7 | 4.50 | 1.20 | 1.20 |

The same integral, out to about a covalent bond's length, shows bonds between elements that were given negative nominal charges, which those charges don't allow for. The crystal's are counted for as many atoms. All runs began from one melt, so any beyond the crystal's may have formed while that was made.

| T (K) | Pair | Within (Å) | Bonds in the box |
| --- | --- | --- | --- |
| crystal at rest | O–O | 1.70 | 0.0 |
| 1700 | O–O | 1.70 | 1.5 |
| 1940 | O–O | 1.70 | 1.5 |
| 2190 | O–O | 1.70 | 3.4 |

## Diffusion

The mean squared displacement of O, in Å²:

| Time (ps) | 1700 K | 1940 K | 2190 K |
| --- | --- | --- | --- |
| 0.1 | 0.55 | 0.67 | 0.80 |
| 0.2 | 1.06 | 1.33 | 1.64 |
| 0.3 | 1.50 | 1.93 | 2.42 |
| 0.4 | 1.87 | 2.45 | 3.11 |
| 0.7 | 2.72 | 3.71 | 4.87 |
| 1.2 | 3.70 | 5.35 | 7.25 |
| 1.9 | 4.78 | 7.31 | 10.07 |
| 3.1 | 6.46 | 10.36 | 14.32 |
| 5.0 | 9.05 | 14.69 | 20.44 |
| 7.5 | 11.92 | 19.72 | 28.55 |
| 10.0 | 14.76 | 24.54 | 36.04 |
| 12.5 | 17.27 | 29.32 | 43.92 |
| 15.0 | 19.82 | 33.99 | 50.63 |
| 17.5 | 22.66 | 38.10 | 58.52 |
| 20.0 | 25.43 | 42.14 | 64.03 |

The mean squared displacement of K, in Å²:

| Time (ps) | 1700 K | 1940 K | 2190 K |
| --- | --- | --- | --- |
| 0.1 | 0.76 | 0.88 | 1.00 |
| 0.2 | 1.73 | 2.07 | 2.41 |
| 0.3 | 2.44 | 3.01 | 3.55 |
| 0.4 | 3.04 | 3.84 | 4.59 |
| 0.7 | 4.67 | 6.18 | 7.53 |
| 1.2 | 7.11 | 9.84 | 12.30 |
| 1.9 | 10.43 | 14.88 | 18.78 |
| 3.1 | 16.13 | 23.62 | 29.85 |
| 5.0 | 24.95 | 37.54 | 47.52 |
| 7.5 | 36.94 | 56.76 | 71.08 |
| 10.0 | 49.01 | 77.38 | 93.15 |
| 12.5 | 61.50 | 97.65 | 115.96 |
| 15.0 | 73.27 | 118.55 | 139.03 |
| 17.5 | 86.60 | 139.57 | 161.50 |
| 20.0 | 98.04 | 158.26 | 179.97 |

The mean squared displacement of V, in Å²:

| Time (ps) | 1700 K | 1940 K | 2190 K |
| --- | --- | --- | --- |
| 0.1 | 0.25 | 0.31 | 0.34 |
| 0.2 | 0.59 | 0.74 | 0.83 |
| 0.3 | 0.90 | 1.17 | 1.31 |
| 0.4 | 1.17 | 1.56 | 1.76 |
| 0.7 | 1.77 | 2.52 | 2.88 |
| 1.2 | 2.47 | 3.80 | 4.45 |
| 1.9 | 3.16 | 5.27 | 6.41 |
| 3.1 | 4.27 | 7.61 | 9.66 |
| 5.0 | 6.21 | 11.15 | 14.80 |
| 7.5 | 8.11 | 15.34 | 22.22 |
| 10.0 | 10.06 | 19.43 | 28.65 |
| 12.5 | 11.98 | 22.98 | 35.28 |
| 15.0 | 14.40 | 26.71 | 40.04 |
| 17.5 | 17.43 | 29.27 | 47.49 |
| 20.0 | 20.08 | 31.20 | 51.76 |

The mean squared displacement of Nb, in Å²:

| Time (ps) | 1700 K | 1940 K | 2190 K |
| --- | --- | --- | --- |
| 0.1 | 0.19 | 0.23 | 0.27 |
| 0.2 | 0.44 | 0.55 | 0.65 |
| 0.3 | 0.68 | 0.86 | 1.04 |
| 0.4 | 0.88 | 1.15 | 1.42 |
| 0.7 | 1.33 | 1.88 | 2.39 |
| 1.2 | 1.89 | 2.81 | 3.80 |
| 1.9 | 2.50 | 3.94 | 5.53 |
| 3.1 | 3.64 | 5.76 | 8.15 |
| 5.0 | 5.31 | 8.52 | 11.92 |
| 7.5 | 7.39 | 11.82 | 17.47 |
| 10.0 | 9.74 | 15.42 | 22.64 |
| 12.5 | 12.07 | 18.97 | 28.43 |
| 15.0 | 14.17 | 22.12 | 33.93 |
| 17.5 | 15.95 | 24.46 | 39.99 |
| 20.0 | 17.05 | 27.85 | 44.06 |

The mean squared displacement of Sb, in Å²:

| Time (ps) | 1700 K | 1940 K | 2190 K |
| --- | --- | --- | --- |
| 0.1 | 0.17 | 0.21 | 0.25 |
| 0.2 | 0.41 | 0.53 | 0.64 |
| 0.3 | 0.63 | 0.86 | 1.07 |
| 0.4 | 0.82 | 1.17 | 1.48 |
| 0.7 | 1.27 | 1.92 | 2.57 |
| 1.2 | 1.77 | 2.84 | 4.10 |
| 1.9 | 2.36 | 3.99 | 6.02 |
| 3.1 | 3.24 | 6.00 | 9.08 |
| 5.0 | 4.59 | 8.89 | 14.02 |
| 7.5 | 6.30 | 12.41 | 20.46 |
| 10.0 | 7.99 | 16.21 | 25.79 |
| 12.5 | 9.64 | 20.08 | 30.73 |
| 15.0 | 11.35 | 24.14 | 34.66 |
| 17.5 | 12.54 | 27.19 | 39.59 |
| 20.0 | 15.07 | 31.19 | 43.74 |

The mean squared displacement of Ta, in Å²:

| Time (ps) | 1700 K | 1940 K | 2190 K |
| --- | --- | --- | --- |
| 0.1 | 0.14 | 0.16 | 0.18 |
| 0.2 | 0.34 | 0.43 | 0.48 |
| 0.3 | 0.55 | 0.71 | 0.80 |
| 0.4 | 0.73 | 0.98 | 1.11 |
| 0.7 | 1.14 | 1.66 | 1.98 |
| 1.2 | 1.59 | 2.49 | 3.26 |
| 1.9 | 2.13 | 3.56 | 4.81 |
| 3.1 | 2.95 | 5.34 | 7.21 |
| 5.0 | 4.11 | 8.13 | 10.65 |
| 7.5 | 5.40 | 11.56 | 15.68 |
| 10.0 | 6.79 | 14.99 | 20.78 |
| 12.5 | 8.11 | 18.48 | 26.36 |
| 15.0 | 9.55 | 21.58 | 31.68 |
| 17.5 | 10.66 | 25.61 | 36.50 |
| 20.0 | 12.14 | 29.02 | 40.91 |

D is a sixth of the slope between a tenth and four tenths of the run, with an error from resampling the atoms. The table has it in 10⁻⁵ cm²/s, which is a tenth of an Å²/ps.

| Element | 1700 K | 1940 K | 2190 K |
| --- | --- | --- | --- |
| O | 1.80 ± 0.13 | 3.06 ± 0.15 | 4.89 ± 0.38 |
| K | 8.16 ± 0.75 | 13.55 ± 1.08 | 14.86 ± 1.22 |
| V | 1.54 ± 0.34 | 2.27 ± 0.27 | 4.11 ± 0.51 |
| Nb | 1.35 ± 0.18 | 2.14 ± 0.24 | 3.64 ± 0.58 |
| Sb | 1.13 ± 0.22 | 2.49 ± 0.31 | 3.24 ± 0.39 |
| Ta | 0.89 ± 0.12 | 2.32 ± 0.25 | 3.41 ± 0.56 |

No ionic conductivity is given for a run that isn't fluid, or in which 3% of the anions or more are bonded to one another.

## Ionic conductivity

If the ions moved independently with their nominal charges, σ would be Σ N q² D / (V kT), which is 16.02 S/cm when q is in e, D in Å²/ps, V in Å³ and kT in eV. At 1700 K that is 16.02 × (216 × 2² × 0.1802 + 72 × 1² × 0.8163 + 18 × 5² × 0.1538 + 18 × 5² × 0.1351 + 18 × 5² × 0.1126 + 18 × 5² × 0.0889)/(8052 × 0.1465) = 5.91 S/cm. Ions that are bound in a complex move together and carry less. So the second value uses the growth of the squared total dipole, Σ q r, between 1 and 3 ps, in the place of 6 t Σ N q² D. Its error is from five blocks.

| T (K) | Independent (S/cm) | Dipole's growth over 6 t V (e²/Å ps) | Together (S/cm) |
| --- | --- | --- | --- |
| 1700 | 5.91 ± 0.33 | 1.72e-2 ± 3.48e-3 | 1.88 ± 0.38 |
| 1940 | 8.98 ± 0.33 | 2.32e-2 ± 3.58e-3 | 2.23 ± 0.34 |

## Viscosity

The viscosity is V/kT times the integral of a shear stress's correlation with itself. Five independent shear stresses were followed, each in two halves of the run, and the error is the standard error of those ten. The table has the integral in mPa s against its upper limit.

| Limit (ps) | 1700 K | 1940 K | 2190 K |
| --- | --- | --- | --- |
| 0.2 | 1.28 ± 0.07 | 1.20 ± 0.05 | 0.88 ± 0.05 |
| 0.4 | 1.72 ± 0.09 | 1.53 ± 0.10 | 1.01 ± 0.10 |
| 0.6 | 2.06 ± 0.14 | 1.77 ± 0.15 | 1.09 ± 0.14 |
| 0.8 | 2.41 ± 0.22 | 2.00 ± 0.18 | 1.15 ± 0.17 |
| 1.0 | 2.74 ± 0.27 | 2.13 ± 0.24 | 1.18 ± 0.22 |
| 1.2 | 2.94 ± 0.31 | 2.19 ± 0.31 | 1.23 ± 0.23 |
| 1.4 | 3.13 ± 0.36 | 2.24 ± 0.37 | 1.27 ± 0.24 |
| 1.6 | 3.30 ± 0.41 | 2.34 ± 0.42 | 1.28 ± 0.25 |
| 1.8 | 3.42 ± 0.45 | 2.42 ± 0.46 | 1.26 ± 0.25 |
| 2.0 | 3.53 ± 0.49 | 2.50 ± 0.50 | 1.26 ± 0.25 |
| 2.2 | 3.63 ± 0.53 | 2.53 ± 0.51 | 1.23 ± 0.26 |
| 2.4 | 3.69 ± 0.57 | 2.61 ± 0.50 | 1.22 ± 0.27 |
| 2.6 | 3.81 ± 0.61 | 2.68 ± 0.51 | 1.24 ± 0.28 |
| 2.8 | 3.82 ± 0.66 | 2.68 ± 0.51 | 1.24 ± 0.28 |
| 3.0 | 3.82 ± 0.70 | 2.68 ± 0.49 | 1.23 ± 0.29 |
| 3.2 | 3.84 ± 0.74 | 2.68 ± 0.45 | 1.21 ± 0.32 |
| 3.4 | 3.85 ± 0.76 | 2.72 ± 0.44 | 1.28 ± 0.32 |
| 3.6 | 3.89 ± 0.79 | 2.76 ± 0.41 | 1.29 ± 0.32 |
| 3.8 | 3.86 ± 0.82 | 2.72 ± 0.40 | 1.26 ± 0.33 |
| 4.0 | 3.91 ± 0.83 | 2.74 ± 0.42 | 1.26 ± 0.35 |

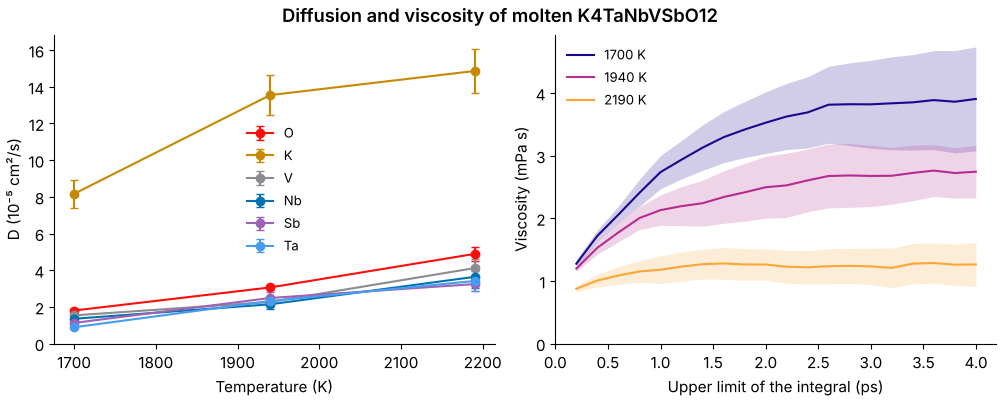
Each element's diffusion coefficient in molten K4TaNbVSbO12 against temperature (left), and the Green–Kubo integral of its shear stress with its standard error (right). Its noise grows with the limit, so a viscosity is read from the first stretch that rises by under 15%, if there is one, and leaves out any later drift.

Noise grows with the limit, so the value taken is the mean over the first stretch, from 0.6, 1, 1.4 or 2 ps to twice that, in which the integral rises by under 15%. Half that stretch's change is added to its error in quadrature. Failing such a stretch the last is used, and gives only a lower limit if the rise is larger than the error. At 1700 K it is 3.79 ± 0.71 mPa s, from 2 to 4 ps. At 1940 K it is 2.66 ± 0.48 mPa s, from 2 to 4 ps. At 2190 K it is 1.16 ± 0.21 mPa s, from 0.6 to 1.2 ps.
